# The vibrations of Cr2SnCl10

The nominal charges in Cr2SnCl10 are Cr +3, Sn +4 and Cl -1. These are the harmonic vibrations of its low states, in a learned interatomic potential.

## S1, at 0.0 meV/atom

Harmonic phonons, in a supercell of 52 atoms: the mean frequency is 5.92 THz and the highest 12.43 THz.
This small supercell only interpolates most wave vectors, so imaginary modes in it are weak evidence of instability. They came out at q = (0, 0.5, 0.5), 1.14i THz; q = (0, 0.5, 0), 1.11i THz; q = (0.5, 0, 0), 0.96i THz; q = (0.5, 0, 0.5), 0.94i THz.
On the mesh, 1.6% of the modes came out below 0.3i THz. Imaginary modes count as real in what follows.
The zero-point energy is 36.9 meV/atom. The vibrational free energy is -22.1 meV/atom at 300 K and -332.6 at 900 K, with entropies of 4.16 and 7.32 k per atom.

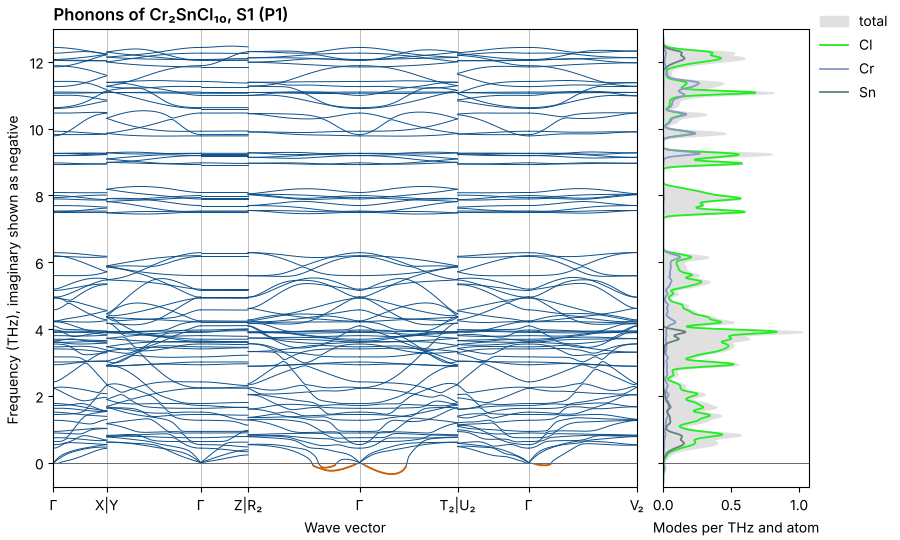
The phonon dispersion of S1, the lowest state, and its density of states by element, from finite displacements in a supercell of 416 atoms in the learned potential, with no splitting of longitudinal and transverse optical modes at Γ. A branch dips to 0.34i THz, but only where it is interpolated: at the wave vectors that the supercell holds, none is imaginary. The search's smaller supercell had given 1.14i THz at q = (0, 0.5, 0.5), which this one doesn't bear out. The top tenth of the frequency range, which ends near 12.5 THz, is 61% Cl, 21% Cr and 18% Sn by kinetic energy, and the lowest 15% of the modes are 72% Cl and 23% Sn.

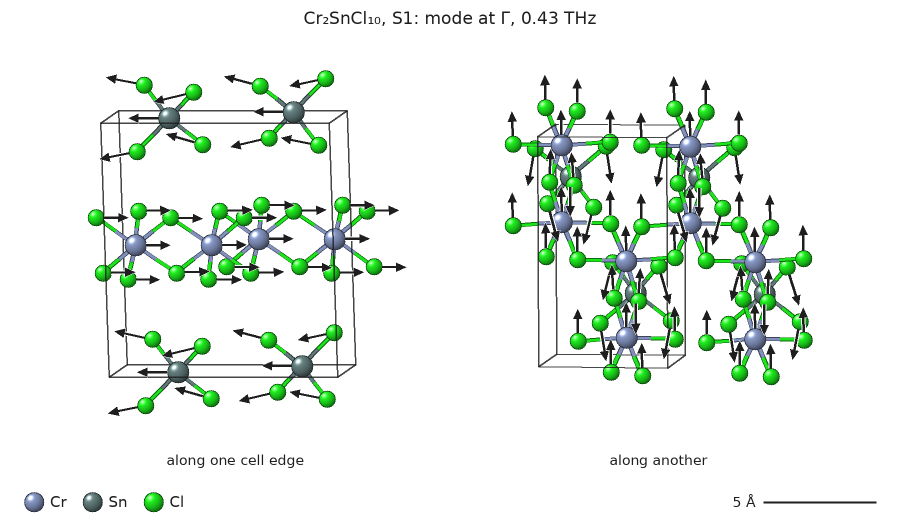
The lowest optical mode at Γ, in S1: 0.43 THz (14 cm⁻¹). By kinetic energy it is 61% Cl, 24% Sn and 15% Cr. The arrows give the atoms' displacements, much enlarged and seen along two edges of the cell. Those under 15% of the largest are left out.

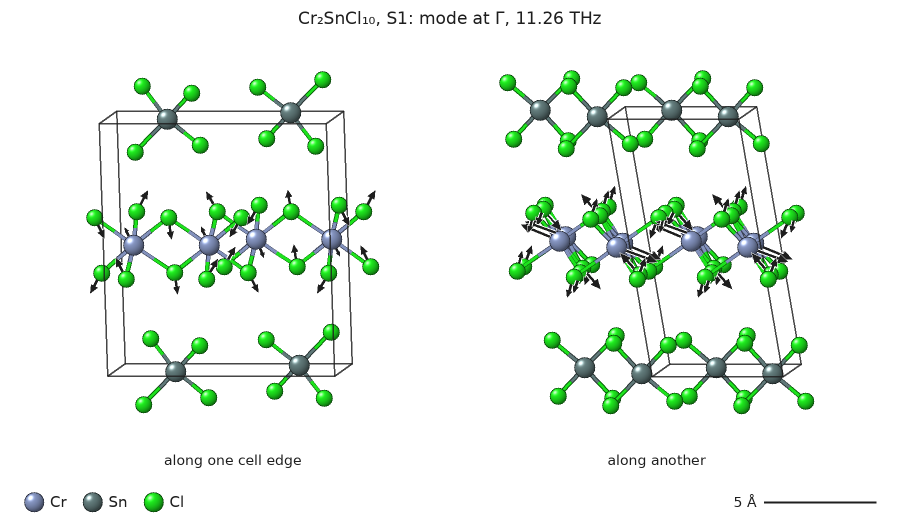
The mode at Γ in which Cr carries most of the motion, in S1: 11.26 THz (376 cm⁻¹). By kinetic energy it is 63% Cr and 37% Cl. The arrows give the atoms' displacements, much enlarged and seen along two edges of the cell. Those under 15% of the largest are left out.

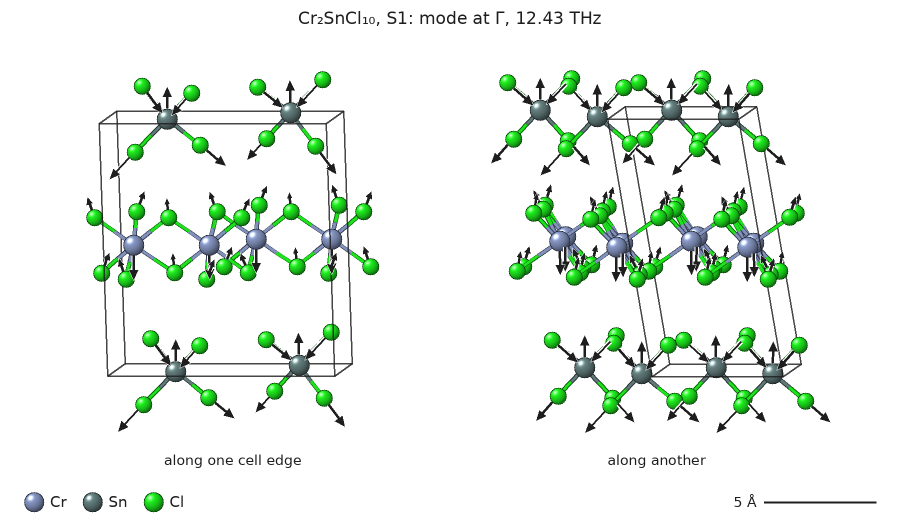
The highest mode at Γ, in S1: 12.43 THz (415 cm⁻¹). By kinetic energy it is 60% Cl, 21% Cr and 19% Sn. The arrows give the atoms' displacements, much enlarged and seen along two edges of the cell. Those under 15% of the largest are left out.

## S2, at +0.2 meV/atom

Harmonic phonons, in a supercell of 52 atoms: the mean frequency is 5.91 THz and the highest 12.59 THz.
This small supercell only interpolates most wave vectors, so imaginary modes in it are weak evidence of instability. They came out at q = (0, 0.5, 0.5), 0.84i THz (its cell is too large to follow); q = (0, 0.5, 0), 0.80i THz (its cell is too large to follow); q = (0.5, 0.5, 0), 0.69i THz (its cell is too large to follow); q = (0.5, 0.5, 0.5), 0.69i THz (its cell is too large to follow).
On the mesh, 0.6% of the modes came out below 0.3i THz. Imaginary modes count as real in what follows.
The zero-point energy is 36.7 meV/atom. The vibrational free energy is -24.0 meV/atom at 300 K and -338.1 at 900 K, with entropies of 4.23 and 7.39 k per atom.

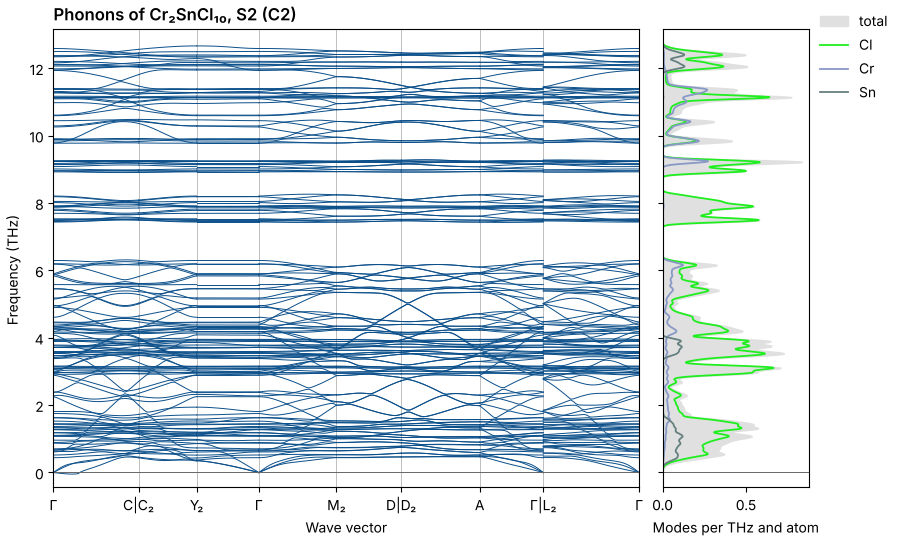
The phonon dispersion of S2, at +0.2 meV/atom, and its density of states by element, from finite displacements in a supercell of 416 atoms in the learned potential, with no splitting of longitudinal and transverse optical modes at Γ. No branch is imaginary by more than 0.1i THz. The search's smaller supercell had given 0.84i THz at q = (0, 0.5, 0.5), which this one doesn't bear out. The top tenth of the frequency range, which ends near 12.7 THz, is 67% Cl and 22% Sn by kinetic energy, and the lowest 15% of the modes are 74% Cl and 22% Sn.

## S3, at +0.3 meV/atom

Harmonic phonons, in a supercell of 52 atoms: the mean frequency is 5.90 THz and the highest 12.59 THz.
This small supercell only interpolates most wave vectors, so imaginary modes in it are weak evidence of instability. They came out at q = (0.5, 0, 0.5), 1.04i THz (its cell is too large to follow); q = (0.5, 0, 0), 1.03i THz (its cell is too large to follow); q = (0.5, 0.5, 0.5), 0.98i THz (its cell is too large to follow); q = (0.5, 0.5, 0), 0.98i THz (its cell is too large to follow).
On the mesh, 1.9% of the modes came out below 0.3i THz. Imaginary modes count as real in what follows.
The zero-point energy is 36.7 meV/atom. The vibrational free energy is -22.9 meV/atom at 300 K and -335.0 at 900 K, with entropies of 4.19 and 7.35 k per atom.

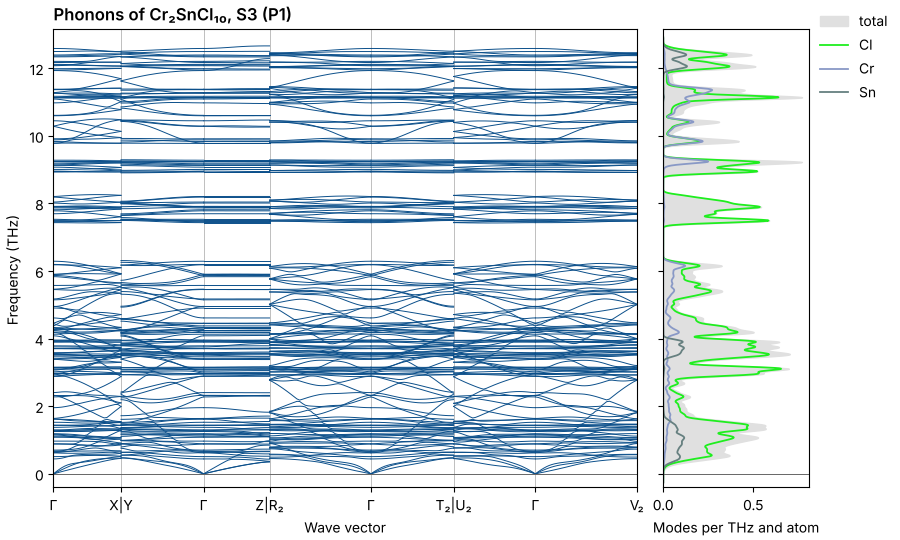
The phonon dispersion of S3, at +0.3 meV/atom, and its density of states by element, from finite displacements in a supercell of 416 atoms in the learned potential, with no splitting of longitudinal and transverse optical modes at Γ. No branch is imaginary. The search's smaller supercell had given 1.04i THz at q = (0.5, 0, 0.5), which this one doesn't bear out. The top tenth of the frequency range, which ends near 12.7 THz, is 67% Cl and 22% Sn by kinetic energy, and the lowest 15% of the modes are 74% Cl and 22% Sn.
